# Thermal conductivity of the lattice: GdTc4Pt12, polymorph F1

The DFT runs are in VASP (r²SCAN+rVV10).

GdTc4Pt12 is treated as an alloy, with no charges.

The phonons here are calculated in the learned interatomic potential that was used for the structure search.

Phonons carry heat in two ways. Each mode travels as a particle until it is scattered, which gives κ = Σ c·v·v·τ/V from its heat capacity c, group velocity v and lifetime τ. Where branches lie closer together than their widths, heat also passes between them like a wave. That second part, the coherence, comes from the terms of the Green–Kubo formula that join two different branches at one wave vector, each weighted by a Lorentzian of their difference in frequency with the sum of their widths. It is negligible in simple crystals, but its share grows with temperature, and it can dominate in large or soft cells. Both need the modes' widths, and so the cubic part of the energy.

Polymorph F1 is an ensemble of orderings. The values are for ordering F1-1 (Cm, 34 atoms) and ordering F1-45 (Cm, 34 atoms), which stand for 67% and 30% of its weight at 300 K, each for itself and for any uncalculated orderings that are assigned to it. Its values are their averages with those weights, scaled to add up to one, at every temperature, and a spread is their weighted standard deviation. Each is a periodic ordering, so disorder within a crystal isn't included.

## Ordering F1-1

The structure (34 atoms in the primitive cell) is at rest in the potential, and its harmonic constants come from a supercell of 2686 atoms.

### How anharmonic it is

Six supercells were drawn at each temperature from the harmonic phonons' own distribution of displacements, with zero-point motion and without modes under 0.3 THz. The measure is the rms of the force that the harmonic constants miss, over the rms of the whole force. The test's supercell is smaller than the phonons', and has harmonic constants of its own. Perturbation theory is taken here to be rough where that passes 0.4.

| T (K) | All atoms | Tc | Gd | Pt |
| --- | --- | --- | --- | --- |
| 100 | 0.119 | 0.124 | 0.074 | 0.120 |
| 300 | 0.180 | 0.189 | 0.138 | 0.180 |
| 600 | 0.252 | 0.258 | 0.226 | 0.252 |

### Third-order force constants

Each atom of the primitive cell was moved by ±0.03 Å along each axis, together with each atom within 5.29 Å of it, in a supercell of 170 atoms. That took 52,632 supercells. From the force F on a third atom, Φ = −[F(+,+) − F(+,−) − F(−,+) + F(−,−)]/(4h²), where h is the step. The constants were kept for the 30,838 ordered sets of three atoms, the first in the primitive cell, that all lie within that range of one another. They should not depend on the order of the three, and averaging over the orders changed them by 0.90%. They should also sum to zero over any one atom, since moving the whole crystal costs nothing. The cut-off breaks that rule slightly, and restoring it changed them by 3.33%.

### Widths

A mode decays into two others, or merges with one, at a rate given by the golden rule, and its width is that rate over 2π. The sum runs over a mesh of 198 wave vectors, of which 60 are distinct, with tetrahedra for the conservation of energy. Natural isotopes add a width that doesn't depend on temperature. Widths here are full widths in THz, and a lifetime is τ = 1/(2π × width). These are the optical modes at Γ. The rule fails for a mode that is wider than its frequency, and overstates the isotopes' width in a flat branch.

| Mode | THz | Width at 100 K | 300 K | 600 K | From isotopes | Lifetime at 300 K (ps) |
| --- | --- | --- | --- | --- | --- | --- |
| 4 | 1.32 | 0.0043 | 0.0161 | 0.0329 | 0.0000 | 9.90 |
| 5 | 1.47 | 0.0044 | 0.0165 | 0.0339 | 0.0000 | 9.63 |
| 6 | 1.49 | 0.0061 | 0.0230 | 0.0470 | 0.0000 | 6.93 |
| 7 | 1.63 | 0.0062 | 0.0238 | 0.0488 | 0.0001 | 6.68 |
| 8 | 1.84 | 0.0108 | 0.0388 | 0.0789 | 0.0001 | 4.10 |
| 9 | 2.12 | 0.0140 | 0.0500 | 0.1018 | 0.0001 | 3.18 |
| 10 | 2.26 | 0.0077 | 0.0283 | 0.0578 | 0.0001 | 5.61 |
| 11 | 2.43 | 0.0083 | 0.0306 | 0.0624 | 0.0001 | 5.19 |
| 12 | 2.48 | 0.0069 | 0.0249 | 0.0507 | 0.0001 | 6.37 |
| 13 | 2.52 | 0.0074 | 0.0275 | 0.0562 | 0.0001 | 5.77 |
| 14 | 2.57 | 0.0097 | 0.0352 | 0.0719 | 0.0001 | 4.51 |
| 15 | 2.61 | 0.0067 | 0.0244 | 0.0498 | 0.0001 | 6.50 |
| 16 | 2.71 | 0.0066 | 0.0243 | 0.0496 | 0.0001 | 6.52 |
| 17 | 2.74 | 0.0094 | 0.0337 | 0.0685 | 0.0001 | 4.71 |
| 18 | 2.77 | 0.0071 | 0.0257 | 0.0524 | 0.0002 | 6.16 |
| 19 | 2.77 | 0.0068 | 0.0255 | 0.0521 | 0.0001 | 6.22 |
| 20 | 2.84 | 0.0073 | 0.0274 | 0.0561 | 0.0002 | 5.76 |
| 21 | 2.86 | 0.0073 | 0.0262 | 0.0535 | 0.0002 | 6.02 |
| 22 | 2.90 | 0.0077 | 0.0283 | 0.0577 | 0.0001 | 5.60 |
| 23 | 2.96 | 0.0074 | 0.0267 | 0.0545 | 0.0001 | 5.93 |
| 24 | 2.99 | 0.0070 | 0.0253 | 0.0516 | 0.0002 | 6.24 |
| 25 | 3.04 | 0.0078 | 0.0282 | 0.0575 | 0.0002 | 5.61 |
| 26 | 3.06 | 0.0072 | 0.0257 | 0.0523 | 0.0002 | 6.16 |
| 27 | 3.12 | 0.0068 | 0.0249 | 0.0508 | 0.0003 | 6.34 |
| 28 | 3.13 | 0.0073 | 0.0259 | 0.0528 | 0.0003 | 6.08 |
| 29 | 3.15 | 0.0074 | 0.0264 | 0.0537 | 0.0003 | 5.97 |
| 30 | 3.22 | 0.0065 | 0.0228 | 0.0463 | 0.0003 | 6.89 |
| 31 | 3.24 | 0.0071 | 0.0248 | 0.0504 | 0.0003 | 6.34 |
| 32 | 3.28 | 0.0057 | 0.0200 | 0.0406 | 0.0002 | 7.87 |
| 33 | 3.30 | 0.0073 | 0.0261 | 0.0533 | 0.0003 | 6.02 |
| 34 | 3.33 | 0.0075 | 0.0259 | 0.0526 | 0.0002 | 6.10 |
| 35 | 3.39 | 0.0090 | 0.0306 | 0.0620 | 0.0003 | 5.15 |
| 36 | 3.43 | 0.0068 | 0.0232 | 0.0470 | 0.0003 | 6.79 |
| 37 | 3.46 | 0.0054 | 0.0192 | 0.0391 | 0.0002 | 8.20 |
| 38 | 3.55 | 0.0068 | 0.0245 | 0.0500 | 0.0003 | 6.42 |
| 39 | 3.59 | 0.0049 | 0.0166 | 0.0337 | 0.0002 | 9.45 |
| 40 | 3.61 | 0.0064 | 0.0220 | 0.0446 | 0.0003 | 7.14 |
| 41 | 3.66 | 0.0063 | 0.0216 | 0.0438 | 0.0002 | 7.31 |
| 42 | 3.68 | 0.0088 | 0.0300 | 0.0610 | 0.0004 | 5.23 |
| 43 | 3.80 | 0.0089 | 0.0301 | 0.0609 | 0.0003 | 5.23 |
| 44 | 3.83 | 0.0064 | 0.0216 | 0.0437 | 0.0003 | 7.26 |
| 45 | 3.83 | 0.0066 | 0.0217 | 0.0439 | 0.0004 | 7.18 |
| 46 | 3.90 | 0.0075 | 0.0235 | 0.0473 | 0.0002 | 6.70 |
| 47 | 3.92 | 0.0086 | 0.0274 | 0.0551 | 0.0003 | 5.76 |
| 48 | 3.99 | 0.0092 | 0.0289 | 0.0582 | 0.0003 | 5.46 |
| 49 | 4.04 | 0.0075 | 0.0245 | 0.0496 | 0.0002 | 6.43 |
| 50 | 4.11 | 0.0119 | 0.0357 | 0.0715 | 0.0002 | 4.43 |
| 51 | 4.17 | 0.0107 | 0.0387 | 0.0791 | 0.0001 | 4.10 |
| 52 | 4.18 | 0.0087 | 0.0265 | 0.0532 | 0.0002 | 5.95 |
| 53 | 4.19 | 0.0070 | 0.0218 | 0.0438 | 0.0002 | 7.22 |
| 54 | 4.23 | 0.0051 | 0.0166 | 0.0336 | 0.0003 | 9.38 |
| 55 | 4.24 | 0.0135 | 0.0391 | 0.0781 | 0.0002 | 4.04 |
| 56 | 4.32 | 0.0090 | 0.0273 | 0.0547 | 0.0003 | 5.77 |
| 57 | 4.37 | 0.0148 | 0.0433 | 0.0864 | 0.0003 | 3.65 |
| 58 | 4.42 | 0.0128 | 0.0373 | 0.0745 | 0.0002 | 4.24 |
| 59 | 4.50 | 0.0080 | 0.0235 | 0.0470 | 0.0004 | 6.66 |
| 60 | 4.51 | 0.0184 | 0.0524 | 0.1044 | 0.0003 | 3.02 |
| 61 | 4.53 | 0.0077 | 0.0223 | 0.0445 | 0.0006 | 6.96 |
| 62 | 4.58 | 0.0082 | 0.0266 | 0.0537 | 0.0005 | 5.88 |
| 63 | 4.62 | 0.0165 | 0.0467 | 0.0928 | 0.0002 | 3.39 |
| 64 | 4.66 | 0.0168 | 0.0475 | 0.0944 | 0.0002 | 3.34 |
| 65 | 4.70 | 0.0121 | 0.0347 | 0.0691 | 0.0004 | 4.53 |
| 66 | 4.72 | 0.0131 | 0.0372 | 0.0740 | 0.0004 | 4.23 |
| 67 | 4.76 | 0.0136 | 0.0389 | 0.0775 | 0.0006 | 4.03 |
| 68 | 4.77 | 0.0153 | 0.0434 | 0.0864 | 0.0005 | 3.62 |
| 69 | 4.78 | 0.0116 | 0.0329 | 0.0654 | 0.0007 | 4.74 |
| 70 | 4.88 | 0.0164 | 0.0461 | 0.0917 | 0.0004 | 3.42 |
| 71 | 4.92 | 0.0153 | 0.0430 | 0.0854 | 0.0005 | 3.67 |
| 72 | 4.98 | 0.0173 | 0.0478 | 0.0948 | 0.0015 | 3.23 |
| 73 | 5.00 | 0.0148 | 0.0414 | 0.0822 | 0.0005 | 3.79 |
| 74 | 5.01 | 0.0137 | 0.0385 | 0.0765 | 0.0022 | 3.91 |
| 75 | 5.04 | 0.0185 | 0.0509 | 0.1009 | 0.0019 | 3.01 |
| 76 | 5.09 | 0.0199 | 0.0549 | 0.1090 | 0.0006 | 2.87 |
| 77 | 5.15 | 0.0160 | 0.0439 | 0.0871 | 0.0015 | 3.50 |
| 78 | 5.17 | 0.0180 | 0.0492 | 0.0974 | 0.0015 | 3.14 |
| 79 | 5.19 | 0.0188 | 0.0518 | 0.1027 | 0.0012 | 3.00 |
| 80 | 5.25 | 0.0187 | 0.0512 | 0.1014 | 0.0019 | 3.00 |
| 81 | 5.26 | 0.0177 | 0.0489 | 0.0971 | 0.0010 | 3.19 |
| 82 | 5.35 | 0.0185 | 0.0508 | 0.1007 | 0.0019 | 3.02 |
| 83 | 5.39 | 0.0263 | 0.0715 | 0.1416 | 0.0018 | 2.17 |
| 84 | 5.45 | 0.0227 | 0.0617 | 0.1221 | 0.0019 | 2.50 |
| 85 | 5.52 | 0.0171 | 0.0479 | 0.0953 | 0.0001 | 3.32 |
| 86 | 5.53 | 0.0231 | 0.0628 | 0.1243 | 0.0004 | 2.52 |
| 87 | 5.63 | 0.0160 | 0.0434 | 0.0860 | 0.0000 | 3.66 |
| 88 | 5.65 | 0.0165 | 0.0449 | 0.0888 | 0.0000 | 3.55 |
| 89 | 5.85 | 0.0182 | 0.0488 | 0.0964 | 0.0001 | 3.25 |
| 90 | 5.92 | 0.0272 | 0.0725 | 0.1432 | 0.0003 | 2.19 |
| 91 | 5.94 | 0.0232 | 0.0619 | 0.1222 | 0.0000 | 2.57 |
| 92 | 6.12 | 0.0234 | 0.0617 | 0.1218 | 0.0001 | 2.57 |
| 93 | 6.26 | 0.0222 | 0.0585 | 0.1155 | 0.0000 | 2.72 |
| 94 | 6.31 | 0.0209 | 0.0548 | 0.1080 | 0.0001 | 2.90 |
| 95 | 6.34 | 0.0213 | 0.0560 | 0.1104 | 0.0000 | 2.84 |
| 96 | 6.37 | 0.0223 | 0.0584 | 0.1152 | 0.0000 | 2.72 |
| 97 | 6.49 | 0.0195 | 0.0508 | 0.1000 | 0.0002 | 3.12 |
| 98 | 6.61 | 0.0214 | 0.0556 | 0.1095 | 0.0000 | 2.86 |
| 99 | 6.80 | 0.0243 | 0.0628 | 0.1236 | 0.0000 | 2.53 |
| 100 | 6.84 | 0.0225 | 0.0580 | 0.1142 | 0.0000 | 2.74 |
| 101 | 7.32 | 0.0371 | 0.0934 | 0.1832 | 0.0001 | 1.70 |
| 102 | 7.45 | 0.0352 | 0.0883 | 0.1732 | 0.0000 | 1.80 |

Over the whole mesh at 300 K, with the branches numbered by frequency and the means weighted by heat capacity:

| Branch | Mean THz | Heat capacity (kJ/(m³ K)) | Mean speed (km/s) | Mean width (THz) | Particle conductivity (mW/(m K)) |
| --- | --- | --- | --- | --- | --- |
| 1 | 1.30 | 26.2 | 1.039 | 0.0270 | 254.2 |
| 2 | 1.44 | 26.2 | 1.068 | 0.0268 | 247.4 |
| 3 | 1.61 | 26.1 | 0.990 | 0.0275 | 291.8 |
| 4 | 1.74 | 26.2 | 1.019 | 0.0286 | 129.8 |
| 5 | 1.90 | 26.2 | 1.047 | 0.0262 | 187.5 |
| 6 | 2.02 | 26.2 | 0.743 | 0.0289 | 39.1 |
| 7 | 2.10 | 26.2 | 0.780 | 0.0292 | 41.2 |
| 8 | 2.18 | 26.1 | 0.825 | 0.0292 | 50.6 |
| 9 | 2.26 | 26.1 | 0.719 | 0.0284 | 40.0 |
| 10 | 2.33 | 26.1 | 0.659 | 0.0283 | 41.2 |
| 11 | 2.40 | 26.1 | 0.581 | 0.0277 | 24.2 |
| 12 | 2.46 | 26.1 | 0.574 | 0.0293 | 24.6 |
| 13 | 2.51 | 26.1 | 0.503 | 0.0297 | 17.5 |
| 14 | 2.57 | 26.0 | 0.515 | 0.0307 | 17.1 |
| 15 | 2.61 | 26.0 | 0.474 | 0.0294 | 16.3 |
| 16 | 2.67 | 26.0 | 0.475 | 0.0276 | 17.6 |
| 17 | 2.72 | 26.0 | 0.461 | 0.0269 | 16.0 |
| 18 | 2.77 | 26.0 | 0.348 | 0.0264 | 12.3 |
| 19 | 2.81 | 26.0 | 0.344 | 0.0262 | 11.3 |
| 20 | 2.85 | 26.0 | 0.290 | 0.0263 | 6.0 |
| 21 | 2.88 | 26.0 | 0.313 | 0.0259 | 8.2 |
| 22 | 2.92 | 25.9 | 0.302 | 0.0258 | 6.9 |
| 23 | 2.96 | 25.9 | 0.260 | 0.0254 | 5.3 |
| 24 | 3.00 | 25.9 | 0.281 | 0.0252 | 5.8 |
| 25 | 3.03 | 25.9 | 0.279 | 0.0252 | 5.8 |
| 26 | 3.07 | 25.9 | 0.281 | 0.0252 | 5.5 |
| 27 | 3.11 | 25.9 | 0.297 | 0.0252 | 5.8 |
| 28 | 3.14 | 25.9 | 0.321 | 0.0246 | 7.7 |
| 29 | 3.18 | 25.9 | 0.259 | 0.0241 | 4.8 |
| 30 | 3.21 | 25.8 | 0.218 | 0.0244 | 3.7 |
| 31 | 3.24 | 25.8 | 0.253 | 0.0242 | 4.8 |
| 32 | 3.28 | 25.8 | 0.256 | 0.0244 | 4.4 |
| 33 | 3.31 | 25.8 | 0.297 | 0.0240 | 6.9 |
| 34 | 3.34 | 25.8 | 0.262 | 0.0242 | 5.2 |
| 35 | 3.38 | 25.8 | 0.267 | 0.0246 | 5.2 |
| 36 | 3.41 | 25.8 | 0.300 | 0.0239 | 6.5 |
| 37 | 3.45 | 25.8 | 0.311 | 0.0236 | 6.9 |
| 38 | 3.49 | 25.7 | 0.248 | 0.0236 | 4.7 |
| 39 | 3.52 | 25.7 | 0.246 | 0.0234 | 4.5 |
| 40 | 3.57 | 25.7 | 0.269 | 0.0245 | 5.2 |
| 41 | 3.61 | 25.7 | 0.247 | 0.0245 | 4.2 |
| 42 | 3.66 | 25.7 | 0.287 | 0.0240 | 6.1 |
| 43 | 3.70 | 25.7 | 0.290 | 0.0238 | 6.3 |
| 44 | 3.75 | 25.6 | 0.299 | 0.0242 | 6.3 |
| 45 | 3.79 | 25.6 | 0.256 | 0.0246 | 4.6 |
| 46 | 3.84 | 25.6 | 0.269 | 0.0248 | 4.6 |
| 47 | 3.88 | 25.6 | 0.235 | 0.0251 | 3.8 |
| 48 | 3.92 | 25.6 | 0.253 | 0.0261 | 4.0 |
| 49 | 3.96 | 25.5 | 0.225 | 0.0250 | 3.7 |
| 50 | 4.01 | 25.5 | 0.248 | 0.0253 | 4.6 |
| 51 | 4.06 | 25.5 | 0.225 | 0.0276 | 3.3 |
| 52 | 4.11 | 25.5 | 0.221 | 0.0289 | 3.1 |
| 53 | 4.15 | 25.5 | 0.257 | 0.0294 | 3.9 |
| 54 | 4.20 | 25.4 | 0.219 | 0.0292 | 3.0 |
| 55 | 4.25 | 25.4 | 0.206 | 0.0290 | 2.4 |
| 56 | 4.29 | 25.4 | 0.218 | 0.0295 | 2.8 |
| 57 | 4.34 | 25.4 | 0.211 | 0.0327 | 2.3 |
| 58 | 4.39 | 25.4 | 0.222 | 0.0335 | 2.4 |
| 59 | 4.43 | 25.3 | 0.223 | 0.0348 | 2.4 |
| 60 | 4.47 | 25.3 | 0.237 | 0.0340 | 3.0 |
| 61 | 4.51 | 25.3 | 0.206 | 0.0355 | 2.0 |
| 62 | 4.56 | 25.3 | 0.194 | 0.0360 | 1.8 |
| 63 | 4.60 | 25.3 | 0.180 | 0.0368 | 1.4 |
| 64 | 4.64 | 25.2 | 0.170 | 0.0362 | 1.4 |
| 65 | 4.69 | 25.2 | 0.195 | 0.0378 | 1.7 |
| 66 | 4.74 | 25.2 | 0.186 | 0.0400 | 1.5 |
| 67 | 4.78 | 25.2 | 0.161 | 0.0421 | 1.1 |
| 68 | 4.82 | 25.1 | 0.162 | 0.0420 | 1.1 |
| 69 | 4.87 | 25.1 | 0.192 | 0.0427 | 1.5 |
| 70 | 4.91 | 25.1 | 0.187 | 0.0440 | 1.4 |
| 71 | 4.96 | 25.1 | 0.172 | 0.0422 | 1.2 |
| 72 | 5.01 | 25.0 | 0.175 | 0.0475 | 1.1 |
| 73 | 5.04 | 25.0 | 0.167 | 0.0472 | 1.1 |
| 74 | 5.08 | 25.0 | 0.158 | 0.0476 | 0.9 |
| 75 | 5.12 | 25.0 | 0.152 | 0.0507 | 0.7 |
| 76 | 5.16 | 25.0 | 0.157 | 0.0487 | 0.9 |
| 77 | 5.19 | 24.9 | 0.157 | 0.0526 | 0.7 |
| 78 | 5.23 | 24.9 | 0.148 | 0.0540 | 0.7 |
| 79 | 5.28 | 24.9 | 0.134 | 0.0586 | 0.5 |
| 80 | 5.32 | 24.9 | 0.148 | 0.0620 | 0.6 |
| 81 | 5.35 | 24.9 | 0.158 | 0.0627 | 0.7 |
| 82 | 5.39 | 24.8 | 0.131 | 0.0563 | 0.6 |
| 83 | 5.43 | 24.8 | 0.143 | 0.0611 | 0.7 |
| 84 | 5.46 | 24.8 | 0.124 | 0.0623 | 0.4 |
| 85 | 5.50 | 24.8 | 0.151 | 0.0552 | 0.6 |
| 86 | 5.54 | 24.8 | 0.139 | 0.0510 | 0.6 |
| 87 | 5.62 | 24.7 | 0.209 | 0.0478 | 1.8 |
| 88 | 5.81 | 24.6 | 0.154 | 0.0561 | 0.9 |
| 89 | 5.87 | 24.6 | 0.075 | 0.0557 | 0.2 |
| 90 | 5.94 | 24.5 | 0.133 | 0.0624 | 0.6 |
| 91 | 5.99 | 24.5 | 0.149 | 0.0590 | 0.6 |
| 92 | 6.12 | 24.4 | 0.229 | 0.0610 | 1.4 |
| 93 | 6.23 | 24.3 | 0.219 | 0.0589 | 1.4 |
| 94 | 6.32 | 24.3 | 0.080 | 0.0619 | 0.4 |
| 95 | 6.38 | 24.2 | 0.107 | 0.0630 | 0.5 |
| 96 | 6.46 | 24.2 | 0.119 | 0.0694 | 0.5 |
| 97 | 6.51 | 24.1 | 0.085 | 0.0635 | 0.2 |
| 98 | 6.69 | 24.0 | 0.160 | 0.0735 | 0.7 |
| 99 | 6.90 | 23.9 | 0.202 | 0.0680 | 0.9 |
| 100 | 7.00 | 23.8 | 0.253 | 0.0678 | 2.1 |
| 101 | 7.25 | 23.6 | 0.145 | 0.0899 | 0.4 |
| 102 | 7.35 | 23.6 | 0.161 | 0.0785 | 0.5 |

The heat capacity comes to 2.59 MJ/(m³ K), and the last column to 1.72 W/(m K). The mean mode moves at 0.30 km/s and has a width of 0.038 THz, against a mean spacing between branches of 7.45/102 = 0.073 THz. Weighted by the particle conductivity, the median speed is 2.01 km/s, the median lifetime 10 ps and the median mean free path 23 nm.

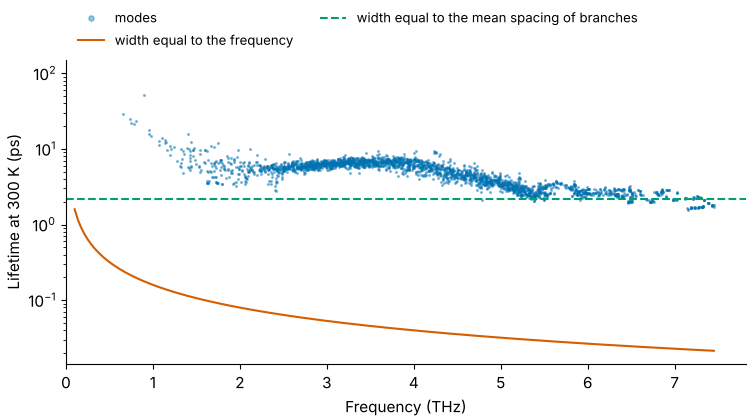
The lifetimes at 300 K of 2,500 modes of ordering F1-1, picked at random from the mesh's distinct wave vectors. Modes below the dashed line overlap their neighbours, as do some above it where branches crowd. Below the solid line a mode would hardly oscillate, and none of those drawn lies there.

### The conductivity

Conductivities are in W/(m K). x, y and z are the Cartesian axes in which the conventional cell's unit vectors are a = (−1.000, 0.000, 0.000), b = (0.000, 1.000, 0.000), c = (0.002, 0.000, −1.000).

| T (K) | xx | yy | zz | yz | xz | xy | Mean as particles | Mean between branches | Mean in total | Width ÷ frequency, capped at 100%, mean by heat capacity |
| --- | --- | --- | --- | --- | --- | --- | --- | --- | --- | --- |
| 50 | 18.512 | 21.030 | 12.856 | 0.000 | −0.722 | 0.000 | 17.418 | 0.048 | 17.466 | 0.1% |
| 100 | 6.305 | 7.409 | 4.497 | 0.000 | −0.192 | 0.000 | 5.907 | 0.163 | 6.070 | 0.3% |
| 150 | 3.996 | 4.727 | 2.868 | 0.000 | −0.100 | 0.000 | 3.617 | 0.247 | 3.864 | 0.5% |
| 200 | 3.034 | 3.586 | 2.185 | 0.000 | −0.064 | 0.000 | 2.631 | 0.304 | 2.935 | 0.6% |
| 300 | 2.166 | 2.540 | 1.570 | 0.000 | −0.033 | 0.000 | 1.716 | 0.376 | 2.092 | 0.9% |
| 400 | 1.759 | 2.044 | 1.283 | 0.000 | −0.019 | 0.000 | 1.277 | 0.418 | 1.696 | 1.2% |
| 500 | 1.522 | 1.751 | 1.117 | 0.000 | −0.011 | 0.000 | 1.018 | 0.445 | 1.463 | 1.6% |
| 600 | 1.364 | 1.557 | 1.008 | 0.000 | −0.006 | 0.000 | 0.847 | 0.462 | 1.310 | 1.9% |
| 750 | 1.205 | 1.361 | 0.899 | 0.000 | −0.001 | 0.000 | 0.677 | 0.478 | 1.155 | 2.3% |
| 900 | 1.097 | 1.228 | 0.826 | 0.000 | 0.002 | 0.000 | 0.564 | 0.487 | 1.051 | 2.8% |

At 300 K the principal values are 1.57, 2.17 and 2.54, and the terms between branches give 18% of the mean. From 300 to 600 K the mean goes as T to the power −0.68, where particles with a classical heat capacity would give −1. The value at 50 K hangs on few modes, and is the least sure.

With the heat capacity C, the mean conductivity gives the diffusivity κ/C, which sets how fast a change of temperature spreads, and the effusivity √(κC), which sets how much heat a surface takes up.

| T (K) | κ (W/(m K)) | C (MJ/(m³ K)) | Diffusivity (mm²/s) | Effusivity (W √s/(m² K)) |
| --- | --- | --- | --- | --- |
| 100 | 6.07 | 1.94 | 3.14 | 3430 |
| 300 | 2.09 | 2.59 | 0.809 | 2330 |
| 600 | 1.31 | 2.67 | 0.491 | 1870 |

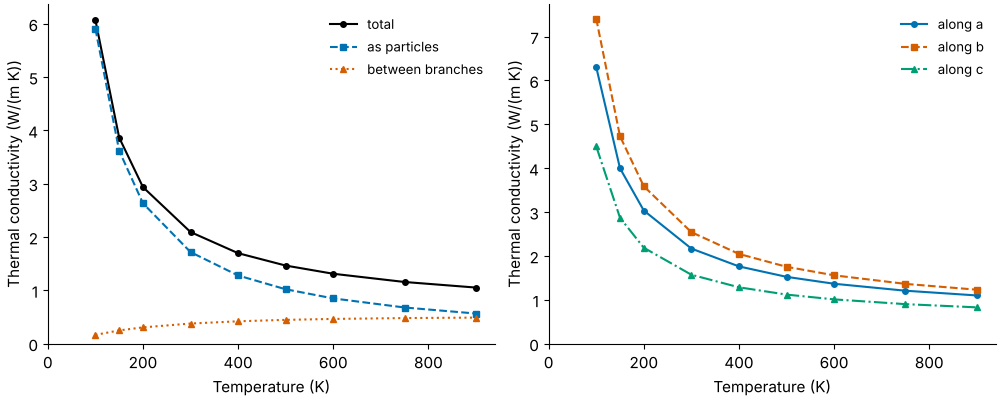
The lattice's thermal conductivity of ordering F1-1, from the first run (on a mesh, with Lorentzian lines), as the mean over directions with its two parts (left), and in total along the conventional cell's axes (right).

### Which phonons carry it

| Frequency (THz) | Particle conductivity at 300 K (mW/(m K)) |
| --- | --- |
| 0.00 to 0.37 | 0.0 |
| 0.37 to 0.75 | 195.5 |
| 0.75 to 1.12 | 406.8 |
| 1.12 to 1.49 | 350.2 |
| 1.49 to 1.86 | 178.1 |
| 1.86 to 2.24 | 148.4 |
| 2.24 to 2.61 | 146.4 |
| 2.61 to 2.98 | 81.5 |
| 2.98 to 3.35 | 57.4 |
| 3.35 to 3.73 | 50.5 |
| 3.73 to 4.10 | 36.9 |
| 4.10 to 4.47 | 23.0 |
| 4.47 to 4.84 | 13.8 |
| 4.84 to 5.22 | 9.3 |
| 5.22 to 5.59 | 5.6 |
| 5.59 to 5.96 | 3.1 |
| 5.96 to 6.33 | 3.8 |
| 6.33 to 6.71 | 1.7 |
| 6.71 to 7.08 | 2.8 |
| 7.08 to 7.45 | 1.2 |

| Mean free path up to (nm) | Share of the particle conductivity |
| --- | --- |
| 0.48 | 0.4% |
| 0.96 | 1.8% |
| 1.9 | 6.5% |
| 3.9 | 17.1% |
| 7.7 | 30.8% |
| 15 | 42.0% |
| 31 | 59.7% |
| 62 | 78.6% |
| 124 | 90.8% |

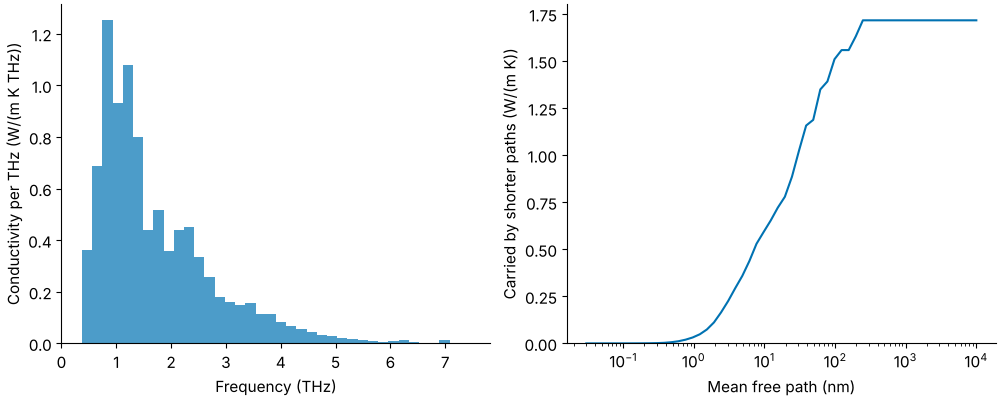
Which phonons of ordering F1-1 carry the particle part of the conductivity at 300 K, by frequency (left) and accumulated over mean free path (right). Half of it comes from under 1.4 THz, and half from paths shorter than 23 nm.

Walls a distance L apart add a rate of about v/L to each mode. This is the mean conductivity with them, taking the terms between branches as unchanged, beside that of an isotopically pure crystal.

| T (K) | Large crystal | L = 10 nm | L = 30 nm | L = 100 nm | L = 1,000 nm | No isotopes |
| --- | --- | --- | --- | --- | --- | --- |
| 100 | 6.07 | 1.23 | 2.10 | 3.31 | 5.30 | 6.11 |
| 300 | 2.09 | 1.04 | 1.36 | 1.69 | 2.02 | 2.10 |
| 600 | 1.31 | 0.894 | 1.05 | 1.18 | 1.29 | 1.31 |

### Convergence

At 300 K, as means over directions in W/(m K):

| Run | Wave vectors | Range of the constants (Å) | As particles | Between branches | Total |
| --- | --- | --- | --- | --- | --- |
| Main | 198 | 5.29 | 1.716 | 0.376 | 2.092 |
| Coarser mesh | 64 | 5.29 | 1.130 | 0.402 | 1.532 |
| Coarser mesh and shorter range | 64 | 4.32 | 1.288 | 0.390 | 1.678 |

The bar below also uses the test against r²SCAN+rVV10 that was made for the thermal expansion, in which the potential's harmonic forces were 1.01 times DFT's, and its anharmonic ones 0.97 times.

The runs' differences give an error bar on the mean at 300 K. Where the finer mesh gives more, what a mesh misses is taken to go as its spacing. The particle part goes as the harmonic constants to the power 3.5, over the square of the cubic ones, and the coherence roughly as the root of the harmonic ones. Scaling each set to match DFT's forces gives the last two rows.

| Source | Arithmetic | Change (W/(m K)) |
| --- | --- | --- |
| Mesh, carried on to an endless one | (2.092 − 1.532)/(∛(198/64) − 1) | 1.225 |
| Range of the constants | 1.678 − 1.532 | 0.146 |
| The potential against DFT, in the particle part | 1.716 × (0.97²/1.01^3.5 − 1) | −0.157 |
| The potential against DFT, in the coherence | 0.376 × (1/√1.01 − 1) | −0.002 |

The root of the sum of their squares is 1.244 W/(m K).

A finite mesh misses the longest sound waves, and relaxation times treat collisions that keep the crystal momentum as if they resisted the flow. Both tend to make the value too low, and leaving out four-phonon scattering and defects makes it too high.

## Ordering F1-45

The structure (34 atoms in the primitive cell) is at rest in the potential, and its harmonic constants come from a supercell of 2686 atoms.

### How anharmonic it is

Six supercells were drawn at each temperature from the harmonic phonons' own distribution of displacements, with zero-point motion and without modes under 0.3 THz. The measure is the rms of the force that the harmonic constants miss, over the rms of the whole force. The test's supercell is smaller than the phonons', and has harmonic constants of its own. Perturbation theory is taken here to be rough where that passes 0.4.

| T (K) | All atoms | Pt | Tc | Gd |
| --- | --- | --- | --- | --- |
| 100 | 0.118 | 0.112 | 0.138 | 0.077 |
| 300 | 0.191 | 0.186 | 0.221 | 0.118 |
| 600 | 0.262 | 0.261 | 0.278 | 0.202 |

### Third-order force constants

Each atom of the primitive cell was moved by ±0.03 Å along each axis, together with each atom within 5.32 Å of it, in a supercell of 170 atoms. That took 52,704 supercells. From the force F on a third atom, Φ = −[F(+,+) − F(+,−) − F(−,+) + F(−,−)]/(4h²), where h is the step. The constants were kept for the 30,922 ordered sets of three atoms, the first in the primitive cell, that all lie within that range of one another. They should not depend on the order of the three, and averaging over the orders changed them by 0.92%. They should also sum to zero over any one atom, since moving the whole crystal costs nothing. The cut-off breaks that rule slightly, and restoring it changed them by 3.51%.

### Widths

A mode decays into two others, or merges with one, at a rate given by the golden rule, and its width is that rate over 2π. The sum runs over a mesh of 198 wave vectors, of which 60 are distinct, with tetrahedra for the conservation of energy. Natural isotopes add a width that doesn't depend on temperature. Widths here are full widths in THz, and a lifetime is τ = 1/(2π × width). These are the optical modes at Γ. The rule fails for a mode that is wider than its frequency, and overstates the isotopes' width in a flat branch.

| Mode | THz | Width at 100 K | 300 K | 600 K | From isotopes | Lifetime at 300 K (ps) |
| --- | --- | --- | --- | --- | --- | --- |
| 4 | 1.37 | 0.0041 | 0.0156 | 0.0320 | 0.0000 | 10.2 |
| 5 | 1.48 | 0.0058 | 0.0217 | 0.0443 | 0.0000 | 7.34 |
| 6 | 1.49 | 0.0046 | 0.0175 | 0.0359 | 0.0000 | 9.07 |
| 7 | 1.64 | 0.0061 | 0.0233 | 0.0477 | 0.0000 | 6.82 |
| 8 | 1.85 | 0.0108 | 0.0386 | 0.0786 | 0.0001 | 4.12 |
| 9 | 2.12 | 0.0136 | 0.0490 | 0.0997 | 0.0001 | 3.25 |
| 10 | 2.25 | 0.0072 | 0.0267 | 0.0545 | 0.0000 | 5.95 |
| 11 | 2.36 | 0.0092 | 0.0336 | 0.0685 | 0.0001 | 4.73 |
| 12 | 2.48 | 0.0068 | 0.0248 | 0.0505 | 0.0001 | 6.40 |
| 13 | 2.56 | 0.0091 | 0.0336 | 0.0686 | 0.0001 | 4.72 |
| 14 | 2.59 | 0.0081 | 0.0299 | 0.0609 | 0.0001 | 5.32 |
| 15 | 2.63 | 0.0081 | 0.0301 | 0.0615 | 0.0001 | 5.27 |
| 16 | 2.71 | 0.0075 | 0.0273 | 0.0558 | 0.0001 | 5.80 |
| 17 | 2.71 | 0.0061 | 0.0222 | 0.0452 | 0.0001 | 7.13 |
| 18 | 2.77 | 0.0064 | 0.0235 | 0.0479 | 0.0002 | 6.74 |
| 19 | 2.82 | 0.0083 | 0.0301 | 0.0614 | 0.0002 | 5.24 |
| 20 | 2.83 | 0.0073 | 0.0270 | 0.0551 | 0.0002 | 5.86 |
| 21 | 2.84 | 0.0076 | 0.0282 | 0.0575 | 0.0001 | 5.62 |
| 22 | 2.93 | 0.0087 | 0.0317 | 0.0647 | 0.0002 | 4.99 |
| 23 | 2.93 | 0.0082 | 0.0295 | 0.0602 | 0.0002 | 5.36 |
| 24 | 2.97 | 0.0101 | 0.0361 | 0.0734 | 0.0002 | 4.39 |
| 25 | 3.07 | 0.0073 | 0.0265 | 0.0539 | 0.0002 | 5.98 |
| 26 | 3.07 | 0.0076 | 0.0271 | 0.0552 | 0.0001 | 5.84 |
| 27 | 3.11 | 0.0089 | 0.0320 | 0.0653 | 0.0002 | 4.94 |
| 28 | 3.14 | 0.0078 | 0.0272 | 0.0552 | 0.0003 | 5.79 |
| 29 | 3.16 | 0.0077 | 0.0273 | 0.0555 | 0.0002 | 5.79 |
| 30 | 3.20 | 0.0077 | 0.0266 | 0.0541 | 0.0003 | 5.91 |
| 31 | 3.22 | 0.0086 | 0.0311 | 0.0633 | 0.0003 | 5.08 |
| 32 | 3.29 | 0.0076 | 0.0268 | 0.0544 | 0.0002 | 5.89 |
| 33 | 3.30 | 0.0056 | 0.0203 | 0.0415 | 0.0002 | 7.74 |
| 34 | 3.36 | 0.0068 | 0.0244 | 0.0496 | 0.0003 | 6.46 |
| 35 | 3.39 | 0.0063 | 0.0226 | 0.0460 | 0.0002 | 6.99 |
| 36 | 3.40 | 0.0073 | 0.0255 | 0.0518 | 0.0002 | 6.20 |
| 37 | 3.40 | 0.0175 | 0.0667 | 0.1367 | 0.0001 | 2.38 |
| 38 | 3.50 | 0.0063 | 0.0210 | 0.0426 | 0.0003 | 7.47 |
| 39 | 3.53 | 0.0074 | 0.0248 | 0.0502 | 0.0003 | 6.34 |
| 40 | 3.59 | 0.0095 | 0.0310 | 0.0627 | 0.0004 | 5.07 |
| 41 | 3.61 | 0.0068 | 0.0231 | 0.0467 | 0.0003 | 6.82 |
| 42 | 3.61 | 0.0051 | 0.0173 | 0.0351 | 0.0002 | 9.09 |
| 43 | 3.69 | 0.0062 | 0.0216 | 0.0439 | 0.0003 | 7.26 |
| 44 | 3.78 | 0.0071 | 0.0231 | 0.0466 | 0.0003 | 6.81 |
| 45 | 3.83 | 0.0086 | 0.0279 | 0.0562 | 0.0002 | 5.67 |
| 46 | 3.89 | 0.0056 | 0.0185 | 0.0374 | 0.0002 | 8.51 |
| 47 | 3.92 | 0.0079 | 0.0246 | 0.0494 | 0.0002 | 6.44 |
| 48 | 3.99 | 0.0075 | 0.0241 | 0.0486 | 0.0003 | 6.51 |
| 49 | 3.99 | 0.0069 | 0.0211 | 0.0423 | 0.0002 | 7.47 |
| 50 | 4.06 | 0.0084 | 0.0265 | 0.0533 | 0.0001 | 5.99 |
| 51 | 4.07 | 0.0074 | 0.0231 | 0.0465 | 0.0002 | 6.83 |
| 52 | 4.11 | 0.0104 | 0.0309 | 0.0618 | 0.0002 | 5.11 |
| 53 | 4.15 | 0.0056 | 0.0179 | 0.0360 | 0.0002 | 8.80 |
| 54 | 4.18 | 0.0097 | 0.0285 | 0.0569 | 0.0006 | 5.48 |
| 55 | 4.20 | 0.0080 | 0.0239 | 0.0477 | 0.0002 | 6.61 |
| 56 | 4.30 | 0.0110 | 0.0319 | 0.0637 | 0.0002 | 4.94 |
| 57 | 4.33 | 0.0107 | 0.0311 | 0.0620 | 0.0002 | 5.08 |
| 58 | 4.35 | 0.0063 | 0.0184 | 0.0367 | 0.0002 | 8.55 |
| 59 | 4.40 | 0.0145 | 0.0414 | 0.0826 | 0.0003 | 3.81 |
| 60 | 4.41 | 0.0108 | 0.0311 | 0.0621 | 0.0004 | 5.05 |
| 61 | 4.44 | 0.0072 | 0.0217 | 0.0434 | 0.0003 | 7.25 |
| 62 | 4.48 | 0.0089 | 0.0263 | 0.0526 | 0.0005 | 5.93 |
| 63 | 4.56 | 0.0103 | 0.0292 | 0.0580 | 0.0004 | 5.38 |
| 64 | 4.59 | 0.0077 | 0.0225 | 0.0449 | 0.0003 | 6.98 |
| 65 | 4.59 | 0.0148 | 0.0420 | 0.0836 | 0.0003 | 3.76 |
| 66 | 4.64 | 0.0134 | 0.0388 | 0.0774 | 0.0002 | 4.08 |
| 67 | 4.67 | 0.0142 | 0.0400 | 0.0795 | 0.0004 | 3.94 |
| 68 | 4.67 | 0.0152 | 0.0432 | 0.0860 | 0.0002 | 3.66 |
| 69 | 4.69 | 0.0102 | 0.0294 | 0.0586 | 0.0003 | 5.36 |
| 70 | 4.82 | 0.0107 | 0.0303 | 0.0602 | 0.0004 | 5.18 |
| 71 | 4.87 | 0.0138 | 0.0388 | 0.0771 | 0.0004 | 4.06 |
| 72 | 4.89 | 0.0210 | 0.0580 | 0.1151 | 0.0005 | 2.72 |
| 73 | 4.90 | 0.0205 | 0.0568 | 0.1128 | 0.0006 | 2.77 |
| 74 | 4.93 | 0.0113 | 0.0322 | 0.0642 | 0.0002 | 4.91 |
| 75 | 4.98 | 0.0183 | 0.0506 | 0.1004 | 0.0005 | 3.12 |
| 76 | 4.99 | 0.0228 | 0.0627 | 0.1244 | 0.0007 | 2.51 |
| 77 | 5.05 | 0.0215 | 0.0589 | 0.1168 | 0.0015 | 2.63 |
| 78 | 5.07 | 0.0171 | 0.0469 | 0.0929 | 0.0030 | 3.19 |
| 79 | 5.09 | 0.0211 | 0.0583 | 0.1157 | 0.0002 | 2.72 |
| 80 | 5.14 | 0.0180 | 0.0494 | 0.0979 | 0.0009 | 3.17 |
| 81 | 5.18 | 0.0167 | 0.0454 | 0.0900 | 0.0023 | 3.34 |
| 82 | 5.22 | 0.0201 | 0.0550 | 0.1089 | 0.0009 | 2.85 |
| 83 | 5.22 | 0.0166 | 0.0452 | 0.0896 | 0.0015 | 3.40 |
| 84 | 5.33 | 0.0194 | 0.0527 | 0.1043 | 0.0030 | 2.86 |
| 85 | 5.35 | 0.0209 | 0.0568 | 0.1125 | 0.0018 | 2.71 |
| 86 | 5.44 | 0.0301 | 0.0814 | 0.1611 | 0.0032 | 1.88 |
| 87 | 5.52 | 0.0175 | 0.0478 | 0.0947 | 0.0001 | 3.32 |
| 88 | 5.60 | 0.0170 | 0.0459 | 0.0907 | 0.0002 | 3.46 |
| 89 | 5.67 | 0.0184 | 0.0494 | 0.0977 | 0.0000 | 3.22 |
| 90 | 5.70 | 0.0168 | 0.0452 | 0.0894 | 0.0001 | 3.51 |
| 91 | 5.72 | 0.0200 | 0.0536 | 0.1059 | 0.0000 | 2.97 |
| 92 | 5.82 | 0.0240 | 0.0638 | 0.1260 | 0.0001 | 2.49 |
| 93 | 5.84 | 0.0171 | 0.0457 | 0.0902 | 0.0001 | 3.48 |
| 94 | 5.87 | 0.0211 | 0.0564 | 0.1114 | 0.0000 | 2.82 |
| 95 | 5.97 | 0.0270 | 0.0715 | 0.1411 | 0.0000 | 2.23 |
| 96 | 6.08 | 0.0267 | 0.0704 | 0.1388 | 0.0000 | 2.26 |
| 97 | 6.19 | 0.0276 | 0.0724 | 0.1427 | 0.0001 | 2.20 |
| 98 | 6.31 | 0.0287 | 0.0750 | 0.1479 | 0.0000 | 2.12 |
| 99 | 6.47 | 0.0279 | 0.0727 | 0.1433 | 0.0001 | 2.19 |
| 100 | 6.59 | 0.0276 | 0.0716 | 0.1410 | 0.0000 | 2.22 |
| 101 | 6.70 | 0.0326 | 0.0841 | 0.1655 | 0.0002 | 1.89 |
| 102 | 6.83 | 0.0459 | 0.1176 | 0.2313 | 0.0001 | 1.35 |

Over the whole mesh at 300 K, with the branches numbered by frequency and the means weighted by heat capacity:

| Branch | Mean THz | Heat capacity (kJ/(m³ K)) | Mean speed (km/s) | Mean width (THz) | Particle conductivity (mW/(m K)) |
| --- | --- | --- | --- | --- | --- |
| 1 | 1.32 | 26.2 | 1.050 | 0.0269 | 239.1 |
| 2 | 1.45 | 26.2 | 1.094 | 0.0269 | 244.8 |
| 3 | 1.61 | 26.1 | 1.013 | 0.0278 | 270.1 |
| 4 | 1.74 | 26.2 | 1.064 | 0.0282 | 126.1 |
| 5 | 1.89 | 26.2 | 1.007 | 0.0277 | 167.9 |
| 6 | 1.99 | 26.2 | 0.724 | 0.0295 | 34.6 |
| 7 | 2.09 | 26.2 | 0.763 | 0.0292 | 39.0 |
| 8 | 2.17 | 26.2 | 0.774 | 0.0300 | 43.3 |
| 9 | 2.24 | 26.1 | 0.750 | 0.0307 | 40.2 |
| 10 | 2.31 | 26.1 | 0.675 | 0.0300 | 36.9 |
| 11 | 2.39 | 26.1 | 0.639 | 0.0295 | 26.9 |
| 12 | 2.45 | 26.1 | 0.575 | 0.0302 | 26.4 |
| 13 | 2.51 | 26.1 | 0.504 | 0.0307 | 17.8 |
| 14 | 2.56 | 26.1 | 0.468 | 0.0312 | 14.5 |
| 15 | 2.61 | 26.0 | 0.472 | 0.0304 | 17.1 |
| 16 | 2.65 | 26.0 | 0.443 | 0.0299 | 13.1 |
| 17 | 2.70 | 26.0 | 0.440 | 0.0287 | 13.5 |
| 18 | 2.75 | 26.0 | 0.421 | 0.0281 | 14.9 |
| 19 | 2.79 | 26.0 | 0.301 | 0.0285 | 6.4 |
| 20 | 2.84 | 26.0 | 0.288 | 0.0277 | 5.5 |
| 21 | 2.88 | 26.0 | 0.283 | 0.0278 | 6.8 |
| 22 | 2.91 | 25.9 | 0.260 | 0.0274 | 4.6 |
| 23 | 2.95 | 25.9 | 0.246 | 0.0266 | 4.1 |
| 24 | 2.99 | 25.9 | 0.258 | 0.0266 | 4.5 |
| 25 | 3.02 | 25.9 | 0.235 | 0.0262 | 3.7 |
| 26 | 3.06 | 25.9 | 0.263 | 0.0260 | 4.5 |
| 27 | 3.09 | 25.9 | 0.275 | 0.0260 | 5.6 |
| 28 | 3.12 | 25.9 | 0.286 | 0.0262 | 5.3 |
| 29 | 3.16 | 25.9 | 0.256 | 0.0271 | 4.2 |
| 30 | 3.19 | 25.9 | 0.268 | 0.0260 | 5.3 |
| 31 | 3.22 | 25.8 | 0.252 | 0.0254 | 4.8 |
| 32 | 3.25 | 25.8 | 0.256 | 0.0267 | 5.1 |
| 33 | 3.29 | 25.8 | 0.277 | 0.0252 | 5.5 |
| 34 | 3.32 | 25.8 | 0.256 | 0.0260 | 4.4 |
| 35 | 3.36 | 25.8 | 0.265 | 0.0256 | 4.6 |
| 36 | 3.39 | 25.8 | 0.265 | 0.0260 | 4.9 |
| 37 | 3.43 | 25.8 | 0.293 | 0.0255 | 6.2 |
| 38 | 3.46 | 25.8 | 0.276 | 0.0251 | 5.0 |
| 39 | 3.50 | 25.7 | 0.249 | 0.0250 | 4.4 |
| 40 | 3.53 | 25.7 | 0.254 | 0.0244 | 4.6 |
| 41 | 3.56 | 25.7 | 0.240 | 0.0246 | 4.4 |
| 42 | 3.60 | 25.7 | 0.268 | 0.0243 | 5.4 |
| 43 | 3.65 | 25.7 | 0.274 | 0.0239 | 5.2 |
| 44 | 3.69 | 25.7 | 0.273 | 0.0227 | 5.8 |
| 45 | 3.74 | 25.6 | 0.330 | 0.0240 | 8.0 |
| 46 | 3.78 | 25.6 | 0.393 | 0.0240 | 10.9 |
| 47 | 3.83 | 25.6 | 0.357 | 0.0241 | 8.5 |
| 48 | 3.88 | 25.6 | 0.291 | 0.0238 | 5.9 |
| 49 | 3.92 | 25.6 | 0.270 | 0.0246 | 5.0 |
| 50 | 3.97 | 25.6 | 0.248 | 0.0244 | 4.1 |
| 51 | 4.01 | 25.5 | 0.314 | 0.0246 | 6.7 |
| 52 | 4.06 | 25.5 | 0.256 | 0.0255 | 4.8 |
| 53 | 4.11 | 25.5 | 0.240 | 0.0270 | 3.6 |
| 54 | 4.15 | 25.5 | 0.208 | 0.0268 | 2.9 |
| 55 | 4.20 | 25.4 | 0.226 | 0.0249 | 3.6 |
| 56 | 4.25 | 25.4 | 0.241 | 0.0265 | 3.9 |
| 57 | 4.29 | 25.4 | 0.205 | 0.0277 | 2.5 |
| 58 | 4.33 | 25.4 | 0.201 | 0.0297 | 2.4 |
| 59 | 4.38 | 25.4 | 0.196 | 0.0311 | 2.1 |
| 60 | 4.41 | 25.4 | 0.219 | 0.0302 | 2.7 |
| 61 | 4.44 | 25.3 | 0.194 | 0.0312 | 2.0 |
| 62 | 4.49 | 25.3 | 0.223 | 0.0317 | 2.7 |
| 63 | 4.53 | 25.3 | 0.198 | 0.0326 | 2.0 |
| 64 | 4.58 | 25.3 | 0.204 | 0.0342 | 2.0 |
| 65 | 4.62 | 25.2 | 0.205 | 0.0359 | 1.9 |
| 66 | 4.67 | 25.2 | 0.215 | 0.0388 | 2.1 |
| 67 | 4.71 | 25.2 | 0.179 | 0.0364 | 1.6 |
| 68 | 4.74 | 25.2 | 0.178 | 0.0398 | 1.4 |
| 69 | 4.78 | 25.2 | 0.218 | 0.0429 | 1.9 |
| 70 | 4.83 | 25.1 | 0.224 | 0.0441 | 1.8 |
| 71 | 4.87 | 25.1 | 0.203 | 0.0470 | 1.5 |
| 72 | 4.92 | 25.1 | 0.223 | 0.0487 | 1.7 |
| 73 | 4.97 | 25.1 | 0.219 | 0.0498 | 1.8 |
| 74 | 5.01 | 25.1 | 0.183 | 0.0516 | 1.1 |
| 75 | 5.05 | 25.0 | 0.188 | 0.0523 | 1.2 |
| 76 | 5.08 | 25.0 | 0.179 | 0.0524 | 1.0 |
| 77 | 5.12 | 25.0 | 0.172 | 0.0540 | 1.0 |
| 78 | 5.15 | 25.0 | 0.159 | 0.0560 | 0.8 |
| 79 | 5.19 | 25.0 | 0.165 | 0.0570 | 0.8 |
| 80 | 5.23 | 24.9 | 0.168 | 0.0607 | 0.8 |
| 81 | 5.27 | 24.9 | 0.140 | 0.0577 | 0.6 |
| 82 | 5.31 | 24.9 | 0.193 | 0.0557 | 1.0 |
| 83 | 5.35 | 24.9 | 0.175 | 0.0579 | 0.9 |
| 84 | 5.38 | 24.8 | 0.171 | 0.0566 | 0.9 |
| 85 | 5.41 | 24.8 | 0.126 | 0.0560 | 0.6 |
| 86 | 5.45 | 24.8 | 0.143 | 0.0625 | 0.6 |
| 87 | 5.51 | 24.8 | 0.192 | 0.0590 | 1.0 |
| 88 | 5.56 | 24.7 | 0.198 | 0.0525 | 1.3 |
| 89 | 5.62 | 24.7 | 0.225 | 0.0594 | 1.5 |
| 90 | 5.73 | 24.6 | 0.182 | 0.0640 | 0.9 |
| 91 | 5.79 | 24.6 | 0.180 | 0.0579 | 1.0 |
| 92 | 5.88 | 24.6 | 0.115 | 0.0603 | 0.4 |
| 93 | 5.96 | 24.5 | 0.225 | 0.0596 | 1.5 |
| 94 | 6.04 | 24.5 | 0.243 | 0.0645 | 1.6 |
| 95 | 6.10 | 24.4 | 0.208 | 0.0662 | 1.3 |
| 96 | 6.18 | 24.4 | 0.169 | 0.0698 | 1.1 |
| 97 | 6.29 | 24.3 | 0.151 | 0.0758 | 0.6 |
| 98 | 6.35 | 24.3 | 0.097 | 0.0710 | 0.2 |
| 99 | 6.44 | 24.2 | 0.120 | 0.0761 | 0.3 |
| 100 | 6.53 | 24.1 | 0.094 | 0.0726 | 0.2 |
| 101 | 6.61 | 24.1 | 0.109 | 0.0780 | 0.4 |
| 102 | 6.74 | 24.0 | 0.134 | 0.1129 | 0.3 |

The heat capacity comes to 2.59 MJ/(m³ K), and the last column to 1.64 W/(m K). The mean mode moves at 0.31 km/s and has a width of 0.038 THz, against a mean spacing between branches of 6.83/102 = 0.067 THz. Weighted by the particle conductivity, the median speed is 1.97 km/s, the median lifetime 9.7 ps and the median mean free path 22 nm.

### The conductivity

Conductivities are in W/(m K). x, y and z are the Cartesian axes in which the conventional cell's unit vectors are a = (−1.000, 0.000, 0.000), b = (0.000, 1.000, 0.000), c = (0.000, 0.000, −1.000).

| T (K) | xx | yy | zz | yz | xz | xy | Mean as particles | Mean between branches | Mean in total | Width ÷ frequency, capped at 100%, mean by heat capacity |
| --- | --- | --- | --- | --- | --- | --- | --- | --- | --- | --- |
| 50 | 16.914 | 19.948 | 12.772 | 0.000 | −1.186 | 0.000 | 16.494 | 0.051 | 16.545 | 0.1% |
| 100 | 5.736 | 7.166 | 4.466 | 0.000 | −0.369 | 0.000 | 5.614 | 0.175 | 5.789 | 0.3% |
| 150 | 3.648 | 4.630 | 2.862 | 0.000 | −0.217 | 0.000 | 3.452 | 0.261 | 3.713 | 0.5% |
| 200 | 2.779 | 3.538 | 2.191 | 0.000 | −0.154 | 0.000 | 2.516 | 0.320 | 2.836 | 0.6% |
| 300 | 1.996 | 2.527 | 1.586 | 0.000 | −0.098 | 0.000 | 1.644 | 0.392 | 2.036 | 1.0% |
| 400 | 1.628 | 2.045 | 1.305 | 0.000 | −0.072 | 0.000 | 1.224 | 0.435 | 1.659 | 1.3% |
| 500 | 1.412 | 1.759 | 1.142 | 0.000 | −0.057 | 0.000 | 0.976 | 0.461 | 1.438 | 1.6% |
| 600 | 1.268 | 1.569 | 1.036 | 0.000 | −0.047 | 0.000 | 0.812 | 0.479 | 1.291 | 1.9% |
| 750 | 1.124 | 1.378 | 0.931 | 0.000 | −0.036 | 0.000 | 0.649 | 0.495 | 1.144 | 2.4% |
| 900 | 1.025 | 1.247 | 0.861 | 0.000 | −0.030 | 0.000 | 0.540 | 0.504 | 1.045 | 2.9% |

At 300 K the principal values are 1.56, 2.02 and 2.53, and the terms between branches give 19% of the mean. From 300 to 600 K the mean goes as T to the power −0.66, where particles with a classical heat capacity would give −1. The value at 50 K hangs on few modes, and is the least sure.

With the heat capacity C, the mean conductivity gives the diffusivity κ/C, which sets how fast a change of temperature spreads, and the effusivity √(κC), which sets how much heat a surface takes up.

| T (K) | κ (W/(m K)) | C (MJ/(m³ K)) | Diffusivity (mm²/s) | Effusivity (W √s/(m² K)) |
| --- | --- | --- | --- | --- |
| 100 | 5.79 | 1.96 | 2.95 | 3370 |
| 300 | 2.04 | 2.59 | 0.785 | 2300 |
| 600 | 1.29 | 2.67 | 0.484 | 1860 |

### Which phonons carry it

| Frequency (THz) | Particle conductivity at 300 K (mW/(m K)) |
| --- | --- |
| 0.00 to 0.34 | 0.0 |
| 0.34 to 0.68 | 165.6 |
| 0.68 to 1.02 | 339.1 |
| 1.02 to 1.37 | 286.2 |
| 1.37 to 1.71 | 215.4 |
| 1.71 to 2.05 | 119.0 |
| 2.05 to 2.39 | 153.4 |
| 2.39 to 2.73 | 99.2 |
| 2.73 to 3.07 | 48.6 |
| 3.07 to 3.42 | 52.2 |
| 3.42 to 3.76 | 45.1 |
| 3.76 to 4.10 | 48.1 |
| 4.10 to 4.44 | 23.2 |
| 4.44 to 4.78 | 16.3 |
| 4.78 to 5.12 | 11.9 |
| 5.12 to 5.46 | 6.6 |
| 5.46 to 5.81 | 5.4 |
| 5.81 to 6.15 | 5.9 |
| 6.15 to 6.49 | 1.8 |
| 6.49 to 6.83 | 0.9 |

| Mean free path up to (nm) | Share of the particle conductivity |
| --- | --- |
| 0.48 | 0.3% |
| 0.96 | 2.0% |
| 1.9 | 7.5% |
| 3.9 | 18.9% |
| 7.7 | 32.5% |
| 15 | 43.2% |
| 31 | 64.8% |
| 62 | 80.8% |
| 124 | 91.6% |

Walls a distance L apart add a rate of about v/L to each mode. This is the mean conductivity with them, taking the terms between branches as unchanged, beside that of an isotopically pure crystal.

| T (K) | Large crystal | L = 10 nm | L = 30 nm | L = 100 nm | L = 1,000 nm | No isotopes |
| --- | --- | --- | --- | --- | --- | --- |
| 100 | 5.79 | 1.25 | 2.11 | 3.28 | 5.13 | 5.82 |
| 300 | 2.04 | 1.06 | 1.37 | 1.68 | 1.98 | 2.04 |
| 600 | 1.29 | 0.910 | 1.06 | 1.18 | 1.28 | 1.29 |

### Convergence

At 300 K, as means over directions in W/(m K):

| Run | Wave vectors | Range of the constants (Å) | As particles | Between branches | Total |
| --- | --- | --- | --- | --- | --- |
| Main | 198 | 5.32 | 1.644 | 0.392 | 2.036 |
| Coarser mesh | 64 | 5.32 | 1.070 | 0.424 | 1.494 |
| Coarser mesh and shorter range | 64 | 4.36 | 1.226 | 0.410 | 1.636 |

The bar below also uses the test against r²SCAN+rVV10 that was made for the thermal expansion, in which the potential's harmonic forces were 1.01 times DFT's, and its anharmonic ones 0.98 times.

The runs' differences give an error bar on the mean at 300 K. Where the finer mesh gives more, what a mesh misses is taken to go as its spacing. The particle part goes as the harmonic constants to the power 3.5, over the square of the cubic ones, and the coherence roughly as the root of the harmonic ones. Scaling each set to match DFT's forces gives the last two rows.

| Source | Arithmetic | Change (W/(m K)) |
| --- | --- | --- |
| Mesh, carried on to an endless one | (2.036 − 1.494)/(∛(198/64) − 1) | 1.186 |
| Range of the constants | 1.636 − 1.494 | 0.142 |
| The potential against DFT, in the particle part | 1.644 × (0.98²/1.01^3.5 − 1) | −0.119 |
| The potential against DFT, in the coherence | 0.392 × (1/√1.01 − 1) | −0.002 |

The root of the sum of their squares is 1.200 W/(m K).

A finite mesh misses the longest sound waves, and relaxation times treat collisions that keep the crystal momentum as if they resisted the flow. Both tend to make the value too low, and leaving out four-phonon scattering and defects makes it too high.

## The polymorph's values

| T (K) | Mean over directions (W/(m K)) | Share from coherence between branches | Spread among orderings |
| --- | --- | --- | --- |
| 100 | 5.98 | 3% | 0.13 |
| 200 | 2.90 | 11% | 0.046 |
| 300 | 2.07 | 18% | 0.026 |
| 600 | 1.30 | 36% | 0.0084 |
| 900 | 1.05 | 47% | 0.0028 |

At 300 K the mean is 2.1 ± 1.2 W/(m K). That bar is the mean's alone, and covers the mesh and the range of the third-order constants, and the potential's difference from DFT. It doesn't cover the harmonic supercell's size, four-phonon scattering, the shift of frequencies with temperature or defects, which may matter more.

At 300 K ordering F1-1 conducts 2.17, 2.54 and 1.57 W/(m K) along its conventional axes a, b and c. Half of its particle part comes from mean free paths under 23 nm, and grains of 30 nm would bring the average over the orderings down to 1.36 W/(m K).

The error bar is the weighted mean of the orderings' own, which are 1.244 for ordering F1-1 and 1.200 for ordering F1-45. In ordering F1-1 a coarser mesh changes the value at 300 K by −27%, so it isn't converged to better than that. This is the lattice's part alone. If it is a metal, as in the DFT that relaxed it, the electrons carry heat too and scatter the phonons, and both are left out. In ordering F1-45 a coarser mesh changes the value at 300 K by −27%, so it isn't converged to better than that. The potential has no spins, so magnetic order, its heat capacity and its coupling to the lattice are left out. The values are for a perfect crystal, and assume that the phase survives at each temperature.




Further known sources of error: the mesh of k-points or wave vectors.